# Inelastic neutron scattering: CrGaS3O12, polymorph F1

The nominal charges in CrGaS3O12 are Cr +3, Ga +3, S +6 and O -2.

The phonons here are calculated in the learned interatomic potential that was used for the structure search.

A neutron that creates a phonon loses that phonon's energy, so the scattering at each momentum transfer Q maps the spectrum. For one mode of angular frequency ω and eigenvector e, the strength is |Σ b·exp(−Q·U·Q/2)·(Q·e)/√m|²·(n + 1)·ħ/(2ω). Σ runs over the primitive cell's N atoms, b is the natural element's coherent scattering length in pymatgen's table, U the atom's mean square displacement, m its mass and n the mode's occupation. The dynamical matrix is taken at Q with the atoms' positions in its phases, so e already holds the phase factor through which the atoms interfere. S(Q, E) is the sum of the strengths in an energy bin, averaged over the directions of Q, and divided by N and by the bin's width. Modes under 0.1 THz are left out.

Polymorph F1 is an ensemble of orderings. This covers ordering F1-1 (R-3, 34 atoms) and ordering F1-3 (P1, 34 atoms), which stand for 51% and 45% of its weight at 300 K, each for itself and for any uncalculated orderings that are assigned to it.

## Ordering F1-1

The phonons are the learned potential's, from a supercell of 3162 atoms. In each of 40 shells of Q, 0.25 1/Å thick, 100 vectors were drawn at random. The table gives S(Q, E) in thousandths of fm² per meV and atom, averaged over ranges of Q in 1/Å. Empty rows are skipped. Below the optical modes the scattering comes from few of the vectors, and is the least sure. Warming fills the low modes, but its thermal factor also weakens every one-phonon line, so the warm spectrum can lie under the cold one at high energies.

| Energy (meV) | 20 K, Q 0 to 2 | 20 K, Q 2 to 4 | 20 K, Q 4 to 6 | 20 K, Q 6 to 8 | 20 K, Q 8 to 10 | 300 K, Q 2 to 10 |
| --- | --- | --- | --- | --- | --- | --- |
| 0.0 to 2.6 | 0.1 | 2.1 | 2.8 | 14.3 | 10.8 | 54.3 |
| 2.6 to 5.2 | 0.3 | 4.0 | 9.3 | 16.6 | 30.4 | 66.7 |
| 5.2 to 7.8 | 1.5 | 15.1 | 40.2 | 69.0 | 105.6 | 159.0 |
| 7.8 to 10.4 | 2.0 | 25.3 | 75.1 | 119.3 | 179.3 | 218.2 |
| 10.4 to 13.0 | 2.2 | 23.2 | 65.3 | 107.7 | 167.9 | 163.8 |
| 13.0 to 15.6 | 2.2 | 25.4 | 66.5 | 114.0 | 173.0 | 147.9 |
| 15.6 to 18.2 | 1.5 | 20.1 | 51.2 | 79.8 | 121.9 | 96.0 |
| 18.2 to 20.8 | 1.9 | 22.5 | 52.8 | 97.8 | 140.3 | 99.1 |
| 20.8 to 23.4 | 1.6 | 18.7 | 46.3 | 80.7 | 113.9 | 76.5 |
| 23.4 to 26.0 | 1.9 | 20.9 | 51.4 | 82.8 | 133.6 | 79.2 |
| 26.0 to 28.6 | 1.7 | 16.8 | 40.8 | 70.3 | 114.4 | 62.2 |
| 28.6 to 31.2 | 1.3 | 12.9 | 30.8 | 52.2 | 76.6 | 43.6 |
| 31.2 to 33.8 | 1.2 | 12.2 | 28.4 | 47.2 | 76.1 | 39.8 |
| 33.8 to 36.4 | 0.9 | 8.0 | 19.9 | 32.2 | 50.9 | 26.5 |
| 36.4 to 39.0 | 1.4 | 7.8 | 21.9 | 33.0 | 55.4 | 27.3 |
| 39.0 to 41.6 | 1.0 | 6.3 | 17.1 | 28.6 | 46.1 | 22.4 |
| 41.6 to 44.2 | 0.9 | 6.4 | 16.6 | 26.0 | 45.2 | 20.7 |
| 44.2 to 46.8 | 0.9 | 5.9 | 15.6 | 26.2 | 41.2 | 19.1 |
| 46.8 to 49.4 | 0.2 | 1.4 | 3.6 | 5.7 | 9.2 | 4.2 |
| 49.4 to 52.0 | 0.0 | 0.1 | 0.4 | 0.4 | 0.8 | 0.4 |
| 54.7 to 57.3 | 0.9 | 6.8 | 18.2 | 32.9 | 44.4 | 18.5 |
| 57.3 to 59.9 | 1.6 | 8.0 | 23.3 | 42.6 | 60.4 | 24.0 |
| 59.9 to 62.5 | 1.8 | 8.8 | 23.2 | 42.8 | 60.6 | 24.9 |
| 62.5 to 65.1 | 0.6 | 2.8 | 7.4 | 13.5 | 21.1 | 8.2 |
| 72.9 to 75.5 | 0.2 | 1.1 | 3.9 | 6.0 | 9.8 | 3.8 |
| 75.5 to 78.1 | 1.2 | 5.4 | 19.7 | 32.9 | 50.4 | 19.6 |
| 78.1 to 80.7 | 1.5 | 6.6 | 24.0 | 37.2 | 58.7 | 23.5 |
| 83.3 to 85.9 | 0.7 | 3.0 | 11.6 | 18.6 | 28.6 | 11.5 |
| 85.9 to 88.5 | 0.7 | 3.0 | 10.2 | 16.2 | 26.6 | 10.4 |
| 132.7 to 135.3 | 0.8 | 2.5 | 7.1 | 14.8 | 19.8 | 8.1 |
| 135.3 to 137.9 | 1.0 | 2.4 | 8.0 | 16.1 | 22.4 | 9.0 |
| 137.9 to 140.5 | 0.5 | 3.8 | 7.8 | 17.0 | 21.9 | 9.6 |
| 140.5 to 143.1 | 0.3 | 3.5 | 6.3 | 14.1 | 18.6 | 8.1 |
| 143.1 to 145.7 | 0.2 | 2.3 | 3.6 | 8.5 | 11.1 | 4.8 |
| 145.7 to 148.3 | 0.1 | 2.1 | 3.1 | 8.1 | 10.3 | 4.4 |
| 148.3 to 150.9 | 0.0 | 0.9 | 1.4 | 3.2 | 4.1 | 1.8 |
| 150.9 to 153.5 | 0.0 | 0.0 | 0.0 | 0.1 | 0.1 | 0.0 |
| 153.5 to 156.1 | 0.0 | 0.2 | 0.4 | 0.8 | 0.9 | 0.4 |
| 156.1 to 158.8 | 0.2 | 1.5 | 2.2 | 5.5 | 7.1 | 3.1 |
| 158.8 to 161.4 | 0.0 | 0.0 | 0.0 | 0.1 | 0.1 | 0.0 |
| 161.4 to 164.0 | 0.2 | 1.3 | 1.9 | 5.1 | 6.6 | 2.8 |
| 164.0 to 166.6 | 0.0 | 0.4 | 0.4 | 1.3 | 1.5 | 0.7 |

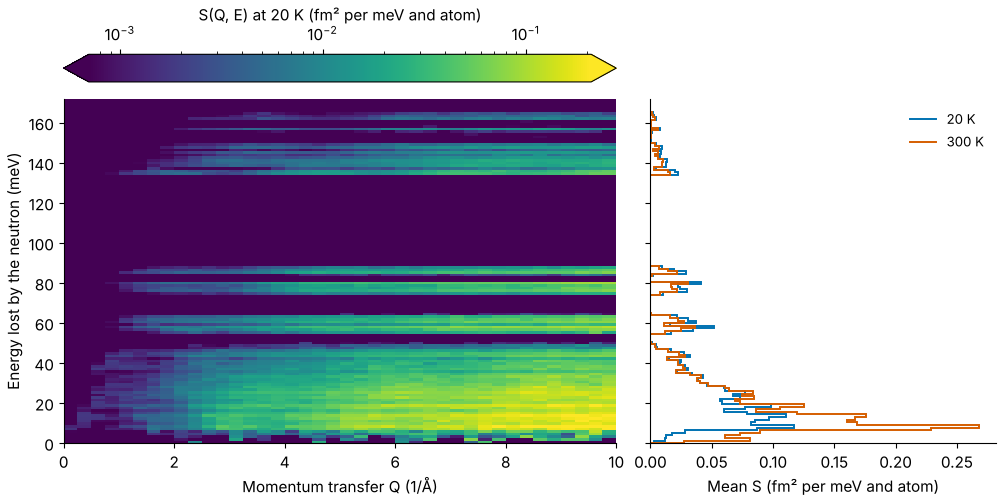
The coherent one-phonon scattering by a powder of ordering F1-1 at 20 K (left, on a logarithmic scale), and its mean over Q from 2 to 10 1/Å at two temperatures (right). The speckle comes from sampling 100 vectors in each shell of Q.

These are the peaks of the mean spectrum at 20 K. A peak is a bin, 1.30 meV wide, that stands over three combined standard errors above the dip between it and any higher one. The search starts after the first bin that lies wholly above 0.1 THz, and at most the ten highest are listed.

| Energy (meV) | THz | S (fm² per meV and atom) | Standard error of S over ten batches of directions |
| --- | --- | --- | --- |
| 8.5 | 2.05 | 0.1173 | ±0.0039 |
| 13.7 | 3.30 | 0.1108 | ±0.0020 |
| 18.9 | 4.56 | 0.0985 | ±0.0019 |
| 25.4 | 6.14 | 0.0770 | ±0.0011 |
| 33.2 | 8.02 | 0.0428 | ±0.0008 |
| 37.1 | 8.97 | 0.0305 | ±0.0009 |
| 43.6 | 10.54 | 0.0322 | ±0.0006 |
| 57.9 | 14.00 | 0.0514 | ±0.0007 |
| 60.5 | 14.63 | 0.0370 | ±0.0008 |
| 80.0 | 19.35 | 0.0408 | ±0.0006 |

## Ordering F1-3

The phonons are the learned potential's, from a supercell of 3162 atoms. In each of 40 shells of Q, 0.25 1/Å thick, 100 vectors were drawn at random. The table gives S(Q, E) in thousandths of fm² per meV and atom, averaged over ranges of Q in 1/Å. Empty rows are skipped. Below the optical modes the scattering comes from few of the vectors, and is the least sure. Warming fills the low modes, but its thermal factor also weakens every one-phonon line, so the warm spectrum can lie under the cold one at high energies.

| Energy (meV) | 20 K, Q 0 to 2 | 20 K, Q 2 to 4 | 20 K, Q 4 to 6 | 20 K, Q 6 to 8 | 20 K, Q 8 to 10 | 300 K, Q 2 to 10 |
| --- | --- | --- | --- | --- | --- | --- |
| 0.0 to 2.6 | 0.1 | 2.6 | 1.9 | 17.7 | 16.1 | 68.4 |
| 2.6 to 5.2 | 0.4 | 3.7 | 12.3 | 16.2 | 34.0 | 72.1 |
| 5.2 to 7.8 | 1.5 | 15.7 | 44.6 | 69.7 | 112.2 | 167.0 |
| 7.8 to 10.4 | 2.0 | 24.1 | 72.1 | 116.7 | 182.3 | 216.3 |
| 10.4 to 13.0 | 2.2 | 25.6 | 65.8 | 115.9 | 164.2 | 167.4 |
| 13.0 to 15.6 | 2.2 | 26.5 | 72.7 | 114.5 | 183.7 | 155.2 |
| 15.6 to 18.2 | 1.8 | 21.6 | 52.5 | 89.9 | 136.6 | 104.0 |
| 18.2 to 20.8 | 1.7 | 17.6 | 46.6 | 74.9 | 118.1 | 81.7 |
| 20.8 to 23.4 | 1.4 | 15.6 | 36.1 | 65.9 | 92.7 | 62.5 |
| 23.4 to 26.0 | 2.1 | 24.7 | 55.4 | 101.7 | 153.7 | 92.1 |
| 26.0 to 28.6 | 2.0 | 20.1 | 47.3 | 84.1 | 128.6 | 72.4 |
| 28.6 to 31.2 | 1.0 | 11.6 | 26.8 | 46.2 | 68.3 | 38.3 |
| 31.2 to 33.8 | 1.2 | 10.8 | 26.1 | 46.0 | 68.9 | 37.0 |
| 33.8 to 36.4 | 1.0 | 8.3 | 21.5 | 33.1 | 51.5 | 27.2 |
| 36.4 to 39.0 | 1.4 | 8.9 | 23.8 | 39.3 | 64.5 | 31.6 |
| 39.0 to 41.6 | 1.4 | 8.5 | 22.3 | 33.5 | 57.5 | 27.8 |
| 41.6 to 44.2 | 0.3 | 2.1 | 5.4 | 8.9 | 14.2 | 6.7 |
| 44.2 to 46.8 | 0.9 | 5.5 | 14.7 | 25.3 | 41.6 | 18.7 |
| 46.8 to 49.4 | 0.3 | 2.3 | 6.3 | 10.0 | 16.9 | 7.6 |
| 49.4 to 52.0 | 0.1 | 0.7 | 1.8 | 3.0 | 4.8 | 2.2 |
| 54.6 to 57.2 | 0.7 | 5.6 | 15.4 | 27.5 | 39.9 | 15.8 |
| 57.2 to 59.8 | 1.9 | 10.4 | 29.5 | 49.7 | 75.1 | 29.8 |
| 59.8 to 62.4 | 2.3 | 10.5 | 29.5 | 52.4 | 76.3 | 30.9 |
| 62.4 to 65.0 | 0.0 | 0.1 | 0.3 | 0.6 | 1.1 | 0.4 |
| 72.7 to 75.3 | 0.2 | 0.8 | 3.0 | 4.5 | 8.0 | 2.9 |
| 75.3 to 77.9 | 1.3 | 5.6 | 21.4 | 34.2 | 51.2 | 20.4 |
| 77.9 to 80.5 | 1.3 | 6.1 | 22.1 | 34.3 | 54.5 | 21.8 |
| 80.5 to 83.1 | 0.1 | 0.6 | 2.2 | 3.9 | 4.6 | 2.1 |
| 83.1 to 85.7 | 0.6 | 2.9 | 10.6 | 17.8 | 27.1 | 10.9 |
| 85.7 to 88.3 | 0.7 | 3.0 | 10.7 | 17.6 | 27.8 | 11.0 |
| 132.5 to 135.1 | 0.4 | 1.2 | 3.8 | 8.3 | 10.0 | 4.3 |
| 135.1 to 137.7 | 1.5 | 3.6 | 12.1 | 22.9 | 33.3 | 13.2 |
| 137.7 to 140.3 | 0.4 | 3.1 | 6.0 | 13.4 | 17.1 | 7.5 |
| 140.3 to 142.9 | 0.3 | 3.9 | 7.0 | 15.7 | 20.1 | 8.8 |
| 142.9 to 145.5 | 0.2 | 2.8 | 4.7 | 11.4 | 14.6 | 6.3 |
| 145.5 to 148.1 | 0.2 | 2.7 | 4.2 | 10.1 | 13.2 | 5.7 |
| 148.1 to 150.7 | 0.0 | 0.0 | 0.0 | 0.0 | 0.1 | 0.0 |
| 150.7 to 153.3 | 0.0 | 0.0 | 0.0 | 0.1 | 0.1 | 0.0 |
| 153.3 to 155.9 | 0.0 | 0.1 | 0.1 | 0.3 | 0.3 | 0.2 |
| 155.9 to 158.5 | 0.1 | 1.0 | 1.3 | 3.4 | 4.3 | 1.9 |
| 158.5 to 161.1 | 0.2 | 1.5 | 2.1 | 5.4 | 6.8 | 3.0 |
| 161.1 to 163.7 | 0.1 | 0.8 | 1.1 | 3.1 | 3.5 | 1.6 |
| 163.7 to 166.3 | 0.0 | 0.2 | 0.2 | 0.4 | 0.7 | 0.3 |

These are the peaks of the mean spectrum at 20 K. A peak is a bin, 1.30 meV wide, that stands over three combined standard errors above the dip between it and any higher one. The search starts after the first bin that lies wholly above 0.1 THz, and at most the ten highest are listed.

| Energy (meV) | THz | S (fm² per meV and atom) | Standard error of S over ten batches of directions |
| --- | --- | --- | --- |
| 8.4 | 2.04 | 0.1131 | ±0.0035 |
| 13.6 | 3.30 | 0.1100 | ±0.0029 |
| 17.5 | 4.24 | 0.0851 | ±0.0013 |
| 24.0 | 5.81 | 0.0856 | ±0.0007 |
| 33.1 | 8.01 | 0.0419 | ±0.0006 |
| 39.6 | 9.58 | 0.0418 | ±0.0006 |
| 57.8 | 13.98 | 0.0443 | ±0.0006 |
| 61.7 | 14.92 | 0.0462 | ±0.0008 |
| 76.0 | 18.38 | 0.0289 | ±0.0005 |
| 79.9 | 19.32 | 0.0450 | ±0.0006 |

## Limits

The bars cover the sampling alone. Incoherent scattering, absorption, scattering by several phonons and the modes' widths are left out, as is which Q and E an instrument can reach. No separate long-range electric term is added to the phonons, so the splitting of longitudinal from transverse optical modes is missing at Γ and rough near it. The potential has no spins, and magnetic scattering is left out.
